# Absorption with the atoms in motion: PoPtO3, polymorph S1

The nominal charges in PoPtO3 are Po +2, Pt +4 and O -2.

## Absorption with the atoms in motion, of PoPtO3 in polymorph S1

Structure: S1 (Pnma), 20 atoms

Displacing a supercell's atoms lets light drive transitions that the static crystal forbids, by momentum or by symmetry, and it shifts and smears the allowed ones. So the independent-particle spectrum of the main supercell of 120 atoms, from the calculation of the gap against temperature, is compared at rest and as displaced for 300 K. Each is VASP's, in r²SCAN+rVV10 at the held density, on a 3×3×2 mesh of 9 distinct wave vectors, with Gaussians of 0.1 eV. It is used up to 5.45 eV, within which the empty bands cover every transition. The density comes from one wave vector and the mesh need not have the crystal's symmetry, so directions that should be alike can differ a little.

### At rest

The least gap on the mesh is 1.4454 eV. VASP printed these diagonal components:

```
  frequency dependent IMAGINARY DIELECTRIC FUNCTION (independent particle, no local field effects) density-density
     E(ev)      X         Y         Z
    1.000000    0.000000    0.000000    0.000000
    1.100000    0.000000    0.000000    0.000001
    1.200000    0.000038    0.000000    0.000592
    1.300000    0.004470    0.000000    0.070117
    1.400000    0.071885    0.000002    1.127685
    1.500000    0.158565    0.000267    2.480778
    1.600000    0.094309    0.022044    1.060539
    1.700000    0.263067    0.278473    1.070350
    1.800000    0.648345    1.127279    1.274470
    1.900000    1.537451    4.452055    3.368552
    2.000000    1.962647    7.465727    5.920785
    2.100000    2.479485    7.057858    5.395656
    2.200000    3.205933    6.810052    6.047596
    2.300000    3.867064    6.014978    8.876652
    2.400000    4.901337    6.499891   10.938076
    2.500000    4.794494    7.655507    9.863420
    2.600000    4.651679    8.111912    9.688768
    2.700000    5.807201    9.428405    9.701335
    2.800000    7.012109   11.926144   10.060866
    2.900000    6.777273   12.211966    9.348283
    3.000000    6.655362   14.155558    6.964349
    3.100000    6.040994   16.261209    5.873071
    3.200000    4.968039   14.272268    5.992272
    3.300000    4.417423   10.891953    6.442021
    3.400000    4.734933   10.347345    7.223277
    3.500000    4.788909    9.557781    7.137991
    3.600000    5.585026    9.004766    6.628110
    3.700000    5.856522   10.071188    7.841804
    3.800000    5.601677   11.383963    7.288841
    3.900000    5.456773   11.115775    6.526479
    4.000000    6.595355    9.919855    6.223380
    4.100000    6.933252   10.119073    6.426828
    4.200000    7.158299   10.513705    7.688161
    4.300000    7.548313    9.443212    7.831766
    4.400000    7.207553    8.072079    7.561597
    4.500000    7.142448    7.428504    8.136439
    4.600000    7.563129    7.501681    8.844896
    4.700000    7.066174    6.968820    9.348762
    4.800000    7.125620    7.057633    8.993150
    4.900000    7.270566    7.307423    8.892970
    5.000000    7.429321    7.140481    8.384412
    5.100000    7.243720    6.739164    7.555723
    5.200000    7.245046    7.243245    7.639970
    5.300000    7.404049    6.962093    8.471183
    5.400000    6.724449    6.793087   10.207014
```

### At 300 K, pattern 1, forward

The least gap on the mesh is 1.3423 eV. VASP printed these diagonal components:

```
  frequency dependent IMAGINARY DIELECTRIC FUNCTION (independent particle, no local field effects) density-density
     E(ev)      X         Y         Z
    1.000000    0.000000    0.000000    0.000000
    1.100000    0.000004    0.000001    0.000046
    1.200000    0.000532    0.000123    0.006909
    1.300000    0.011389    0.002635    0.159883
    1.400000    0.049365    0.011598    0.833291
    1.500000    0.106635    0.052175    1.570820
    1.600000    0.205740    0.342121    1.284711
    1.700000    0.613800    1.157863    1.708900
    1.800000    1.158679    2.609829    2.874090
    1.900000    1.693314    4.650578    4.111782
    2.000000    2.387628    6.255567    6.029444
    2.100000    3.198477    6.840351    7.366546
    2.200000    3.990466    7.252500    8.206306
    2.300000    4.608423    7.471629    9.141864
    2.400000    5.035171    8.033136    9.563074
    2.500000    5.298949    8.929963    9.504846
    2.600000    5.600885    9.802659    9.248594
    2.700000    5.910499   10.820555    8.846961
    2.800000    6.088449   12.020897    8.396770
    2.900000    6.117679   13.006045    7.836788
    3.000000    6.038677   13.035223    7.267764
    3.100000    5.490080   12.448777    6.915174
    3.200000    4.899591   11.568741    6.949315
    3.300000    4.766194   10.732879    7.251271
    3.400000    4.995910   10.448617    7.396706
    3.500000    5.350203   10.228700    7.365999
    3.600000    5.623181   10.286209    7.221506
    3.700000    5.675164   10.246775    7.223675
    3.800000    5.977949   10.037497    7.262490
    3.900000    6.528838   10.049324    7.296123
    4.000000    6.755438   10.302965    7.538009
    4.100000    7.018073   10.125364    7.878659
    4.200000    7.131445    9.438966    8.082548
    4.300000    6.919105    8.700647    8.063995
    4.400000    6.923335    8.098552    8.178051
    4.500000    7.094766    7.800793    8.288340
    4.600000    7.276856    7.677713    8.614724
    4.700000    7.435876    7.522399    8.907935
    4.800000    7.568854    7.403144    8.952954
    4.900000    7.479515    7.226192    8.765567
    5.000000    7.342503    6.984348    8.829553
    5.100000    7.372423    6.987147    9.109522
    5.200000    7.413093    7.077423    9.407876
    5.300000    7.345757    7.152767    9.847787
    5.400000    7.449594    7.160893   10.319798
```

### At 300 K, pattern 1, reversed

The least gap on the mesh is 1.3150 eV. VASP printed these diagonal components:

```
  frequency dependent IMAGINARY DIELECTRIC FUNCTION (independent particle, no local field effects) density-density
     E(ev)      X         Y         Z
    1.000000    0.000000    0.000000    0.000006
    1.100000    0.000151    0.000004    0.002291
    1.200000    0.008071    0.000216    0.123236
    1.300000    0.061166    0.002054    0.971161
    1.400000    0.100523    0.015144    1.732283
    1.500000    0.171183    0.138166    1.705851
    1.600000    0.419390    0.696963    1.313976
    1.700000    1.000551    2.327846    1.993564
    1.800000    1.831091    5.071237    4.318623
    1.900000    2.354892    6.771972    5.566466
    2.000000    2.868506    6.959065    5.686749
    2.100000    3.726470    7.266063    7.247500
    2.200000    4.356004    7.540311    9.163119
    2.300000    4.701407    7.675156   10.317783
    2.400000    4.944058    8.331081   10.019924
    2.500000    5.388614    9.127048    9.446061
    2.600000    6.162948    9.929142    9.438709
    2.700000    6.572766   10.960291    9.262456
    2.800000    6.389052   11.925808    8.661208
    2.900000    6.171871   12.501856    7.737333
    3.000000    5.908968   12.640128    7.137532
    3.100000    5.552756   12.054342    7.214719
    3.200000    5.205288   11.507336    7.451440
    3.300000    5.059830   11.090696    7.387525
    3.400000    5.138060   10.529478    7.453530
    3.500000    5.405815   10.480740    7.475411
    3.600000    5.604073   10.781406    7.294940
    3.700000    5.875396   10.788341    7.263518
    3.800000    6.459298   10.408006    7.151420
    3.900000    7.024642   10.256389    6.862343
    4.000000    7.254233   10.215089    7.084617
    4.100000    7.406397    9.752412    7.359488
    4.200000    7.458109    9.072536    7.531528
    4.300000    7.501988    8.590417    7.900878
    4.400000    7.569747    8.145587    8.075110
    4.500000    7.416473    7.747334    8.155475
    4.600000    7.137907    7.475454    8.362204
    4.700000    7.133868    7.324882    8.489608
    4.800000    7.210414    7.187424    8.545983
    4.900000    7.181231    7.070982    8.524505
    5.000000    7.165084    7.101769    8.543135
    5.100000    7.284376    7.131623    8.592225
    5.200000    7.420558    7.051150    8.994958
    5.300000    7.548512    7.155240    9.691239
    5.400000    7.724691    7.298767   10.109392
```

### At 300 K, pattern 2, forward

The least gap on the mesh is 1.3229 eV. VASP printed these diagonal components:

```
  frequency dependent IMAGINARY DIELECTRIC FUNCTION (independent particle, no local field effects) density-density
     E(ev)      X         Y         Z
    1.000000    0.000001    0.000000    0.000020
    1.100000    0.000279    0.000011    0.006030
    1.200000    0.011778    0.000484    0.255308
    1.300000    0.073454    0.003097    1.601885
    1.400000    0.113200    0.008994    2.144023
    1.500000    0.203201    0.059660    1.264703
    1.600000    0.685925    0.396872    1.231418
    1.700000    1.346304    1.973006    3.295862
    1.800000    1.935652    4.834905    5.549285
    1.900000    2.719252    6.898743    5.902174
    2.000000    3.314451    7.835258    6.839529
    2.100000    4.022750    7.925835    7.945842
    2.200000    4.454812    7.904274    8.701797
    2.300000    4.635427    8.028096    9.213868
    2.400000    4.852692    8.392209    9.077368
    2.500000    5.157561    8.745057    9.108762
    2.600000    5.836492    9.514821    9.087230
    2.700000    6.152165   10.486090    8.792237
    2.800000    6.300349   11.242675    8.267167
    2.900000    6.394244   11.955429    7.619372
    3.000000    6.147815   12.424963    7.126534
    3.100000    5.601125   12.304810    7.198681
    3.200000    5.195186   11.504494    7.395333
    3.300000    5.167288   10.959477    7.366583
    3.400000    5.318043   10.600452    7.267991
    3.500000    5.471559   10.676015    7.159439
    3.600000    5.713751   10.805051    7.268515
    3.700000    5.817869   10.525131    7.312375
    3.800000    5.931980   10.116529    7.255392
    3.900000    6.414136    9.778042    7.134994
    4.000000    6.891792    9.655810    7.010943
    4.100000    6.875057    9.617225    7.160644
    4.200000    6.918845    9.402380    7.424048
    4.300000    7.048713    8.801148    7.636998
    4.400000    7.086732    8.327677    7.954489
    4.500000    6.937805    7.855702    8.140677
    4.600000    6.750765    7.482493    8.322597
    4.700000    6.821042    7.297028    8.507498
    4.800000    6.931257    7.132956    8.439069
    4.900000    7.008882    7.139215    8.328608
    5.000000    7.139954    7.244078    8.375999
    5.100000    7.248183    7.126542    8.465735
    5.200000    7.160213    7.078404    8.735567
    5.300000    7.178388    7.288360    9.464612
    5.400000    7.267638    7.307566   10.080600
```

### At 300 K, pattern 2, reversed

The least gap on the mesh is 1.3499 eV. VASP printed these diagonal components:

```
  frequency dependent IMAGINARY DIELECTRIC FUNCTION (independent particle, no local field effects) density-density
     E(ev)      X         Y         Z
    1.000000    0.000000    0.000000    0.000000
    1.100000    0.000001    0.000000    0.000023
    1.200000    0.000254    0.000041    0.005112
    1.300000    0.008476    0.001491    0.164114
    1.400000    0.050329    0.012343    0.903163
    1.500000    0.092642    0.085730    1.362910
    1.600000    0.218229    0.489793    1.434472
    1.700000    0.639432    1.401474    2.420112
    1.800000    1.174060    3.436960    3.259228
    1.900000    1.835006    5.221859    5.434958
    2.000000    2.711282    6.081851    6.805968
    2.100000    3.495242    7.334096    6.840485
    2.200000    4.131644    7.512497    8.113564
    2.300000    4.536415    7.245005    9.214910
    2.400000    4.963027    8.084276    9.385357
    2.500000    5.224875    8.924791    9.343270
    2.600000    5.672994    9.820086    9.299044
    2.700000    5.933369   10.603212    9.242635
    2.800000    6.027798   11.668159    8.765189
    2.900000    6.055940   12.853319    8.022074
    3.000000    5.585771   13.127586    7.499257
    3.100000    5.177369   12.593209    7.096438
    3.200000    4.888585   11.562570    7.147144
    3.300000    4.896612   11.290322    7.430982
    3.400000    5.077296   11.066105    7.376334
    3.500000    5.239209   10.647242    7.267640
    3.600000    5.449118   10.404715    7.286989
    3.700000    5.669539   10.235159    7.219643
    3.800000    6.324611   10.431815    7.138927
    3.900000    6.742020   10.343522    7.189591
    4.000000    6.905240   10.160006    7.422243
    4.100000    7.066295    9.915540    7.732540
    4.200000    7.258725    9.405917    8.009977
    4.300000    7.405648    8.795898    8.249950
    4.400000    7.549501    8.360806    8.488441
    4.500000    7.667955    7.950177    8.674482
    4.600000    7.639060    7.683043    8.858382
    4.700000    7.631491    7.279803    8.977934
    4.800000    7.577829    7.129613    9.002883
    4.900000    7.518602    7.159923    9.021813
    5.000000    7.577015    7.063330    9.180718
    5.100000    7.666683    7.057609    9.593381
    5.200000    7.698572    7.142805    9.857175
    5.300000    7.852883    7.276069   10.074737
    5.400000    8.042344    7.445837   10.309901
```

### The onset and the weight

VASP's data file has the same curves more finely. Averaged over the three directions, over steps of 0.02 eV, and over each pair of arrangements, they are:

```
E (eV), at rest, pattern 1, pattern 2
1.06 0.0000 0.0000 0.0001
1.08 0.0000 0.0002 0.0004
1.10 0.0000 0.0004 0.0011
1.12 0.0000 0.0011 0.0027
1.14 0.0000 0.0027 0.0062
1.16 0.0000 0.0060 0.0131
1.18 0.0001 0.0124 0.0255
1.20 0.0002 0.0236 0.0462
1.22 0.0007 0.0417 0.0775
1.24 0.0019 0.0685 0.1210
1.26 0.0049 0.1048 0.1763
1.28 0.0117 0.1499 0.2405
1.30 0.0256 0.2016 0.3086
1.32 0.0520 0.2562 0.3748
1.34 0.0976 0.3105 0.4335
1.36 0.1692 0.3622 0.4812
1.38 0.2710 0.4109 0.5160
1.40 0.4010 0.4569 0.5379
1.42 0.5484 0.5009 0.5475
1.44 0.6930 0.5420 0.5465
1.46 0.8097 0.5778 0.5372
1.48 0.8750 0.6055 0.5239
1.50 0.8759 0.6236 0.5120
1.52 0.8146 0.6332 0.5090
1.54 0.7088 0.6388 0.5230
1.56 0.5858 0.6478 0.5624
1.58 0.4739 0.6693 0.6348
1.60 0.3951 0.7124 0.7453
1.62 0.3600 0.7854 0.8963
1.64 0.3677 0.8948 1.0867
1.66 0.4089 1.0448 1.3125
1.68 0.4697 1.2368 1.5681
1.70 0.5372 1.4693 1.8471
1.72 0.6037 1.7374 2.1430
1.74 0.6705 2.0331 2.4492
1.76 0.7484 2.3460 2.7589
1.78 0.8574 2.6643 3.0658
1.80 1.0216 2.9762 3.3643
1.82 1.2640 3.2713 3.6508
1.84 1.6002 3.5421 3.9240
1.86 2.0332 3.7848 4.1843
1.88 2.5499 3.9995 4.4323
1.90 3.1199 4.1904 4.6678
1.92 3.6973 4.3642 4.8887
1.94 4.2275 4.5290 5.0927
1.96 4.6584 4.6921 5.2781
1.98 4.9546 4.8588 5.4454
2.00 5.1087 5.0315 5.5974
2.02 5.1434 5.2102 5.7386
2.04 5.1034 5.3928 5.8733
2.06 5.0392 5.5769 6.0047
2.08 4.9912 5.7601 6.1339
2.10 4.9802 5.9407 6.2605
2.12 5.0084 6.1170 6.3830
2.14 5.0676 6.2876 6.4999
2.16 5.1482 6.4510 6.6097
2.18 5.2446 6.6058 6.7109
2.20 5.3555 6.7508 6.8025
2.22 5.4828 6.8857 6.8843
2.24 5.6302 7.0100 6.9571
2.26 5.8038 7.1238 7.0230
2.28 6.0109 7.2267 7.0849
2.30 6.2550 7.3187 7.1457
2.32 6.5301 7.4003 7.2074
2.34 6.8165 7.4727 7.2707
2.36 7.0836 7.5377 7.3348
2.38 7.2991 7.5975 7.3981
2.40 7.4416 7.6543 7.4590
2.42 7.5084 7.7098 7.5166
2.44 7.5160 7.7656 7.5718
2.46 7.4915 7.8230 7.6269
2.48 7.4605 7.8837 7.6856
2.50 7.4386 7.9497 7.7514
2.52 7.4291 8.0221 7.8271
2.54 7.4280 8.1013 7.9133
2.56 7.4326 8.1864 8.0081
2.58 7.4479 8.2749 8.1071
2.60 7.4866 8.3636 8.2046
2.62 7.5634 8.4492 8.2949
2.64 7.6879 8.5293 8.3737
2.66 7.8600 8.6025 8.4390
2.68 8.0718 8.6687 8.4917
2.70 8.3137 8.7285 8.5346
2.72 8.5788 8.7819 8.5715
2.74 8.8620 8.8282 8.6060
2.76 9.1532 8.8662 8.6406
2.78 9.4307 8.8946 8.6761
2.80 9.6611 8.9131 8.7118
2.82 9.8080 8.9226 8.7457
2.84 9.8471 8.9246 8.7756
2.86 9.7784 8.9205 8.7988
2.88 9.6295 8.9108 8.8130
2.90 9.4470 8.8948 8.8159
2.92 9.2813 8.8707 8.8061
2.94 9.1717 8.8370 8.7832
2.96 9.1369 8.7923 8.7482
2.98 9.1734 8.7366 8.7034
3.00 9.2595 8.6709 8.6517
3.02 9.3630 8.5975 8.5954
3.04 9.4495 8.5191 8.5356
3.06 9.4907 8.4385 8.4718
3.08 9.4708 8.3581 8.4030
3.10 9.3884 8.2795 8.3283
3.12 9.2536 8.2033 8.2483
3.14 9.0804 8.1299 8.1657
3.16 8.8798 8.0595 8.0849
3.18 8.6562 7.9928 8.0114
3.20 8.4095 7.9306 7.9499
3.22 8.1428 7.8740 7.9038
3.24 7.8684 7.8238 7.8739
3.26 7.6101 7.7806 7.8583
3.28 7.3975 7.7444 7.8528
3.30 7.2558 7.7151 7.8518
3.32 7.1962 7.6923 7.8499
3.34 7.2117 7.6756 7.8430
3.36 7.2782 7.6649 7.8290
3.38 7.3628 7.6600 7.8085
3.40 7.4326 7.6607 7.7844
3.42 7.4633 7.6664 7.7608
3.44 7.4435 7.6761 7.7424
3.46 7.3761 7.6887 7.7326
3.48 7.2753 7.7029 7.7333
3.50 7.1622 7.7178 7.7440
3.52 7.0594 7.7330 7.7618
3.54 6.9871 7.7488 7.7825
3.56 6.9606 7.7657 7.8013
3.58 6.9894 7.7837 7.8147
3.60 7.0760 7.8018 7.8209
3.62 7.2146 7.8183 7.8202
3.64 7.3908 7.8313 7.8145
3.66 7.5829 7.8397 7.8068
3.68 7.7664 7.8439 7.8001
3.70 7.9205 7.8455 7.7970
3.72 8.0326 7.8470 7.7995
3.74 8.1003 7.8507 7.8087
3.76 8.1281 7.8578 7.8241
3.78 8.1228 7.8687 7.8443
3.80 8.0900 7.8829 7.8665
3.82 8.0335 7.9001 7.8875
3.84 7.9577 7.9202 7.9049
3.86 7.8697 7.9437 7.9176
3.88 7.7802 7.9713 7.9265
3.90 7.7009 8.0032 7.9338
3.92 7.6405 8.0391 7.9423
3.94 7.6020 8.0778 7.9542
3.96 7.5829 8.1175 7.9699
3.98 7.5772 8.1561 7.9884
4.00 7.5800 8.1914 8.0076
4.02 7.5903 8.2212 8.0250
4.04 7.6127 8.2438 8.0390
4.06 7.6555 8.2577 8.0491
4.08 7.7263 8.2619 8.0560
4.10 7.8281 8.2561 8.0612
4.12 7.9563 8.2411 8.0657
4.14 8.0991 8.2179 8.0700
4.16 8.2398 8.1885 8.0732
4.18 8.3617 8.1549 8.0736
4.20 8.4508 8.1191 8.0696
4.22 8.4983 8.0827 8.0602
4.24 8.5011 8.0465 8.0456
4.26 8.4607 8.0112 8.0273
4.28 8.3821 7.9776 8.0078
4.30 8.2731 7.9464 7.9900
4.32 8.1431 7.9182 7.9762
4.34 8.0021 7.8934 7.9677
4.36 7.8607 7.8714 7.9640
4.38 7.7287 7.8512 7.9629
4.40 7.6155 7.8317 7.9610
4.42 7.5300 7.8124 7.9548
4.44 7.4800 7.7935 7.9421
4.46 7.4707 7.7761 7.9225
4.48 7.5027 7.7614 7.8978
4.50 7.5707 7.7508 7.8712
4.52 7.6631 7.7448 7.8461
4.54 7.7644 7.7432 7.8249
4.56 7.8578 7.7454 7.8088
4.58 7.9288 7.7505 7.7974
4.60 7.9676 7.7576 7.7895
4.62 7.9711 7.7659 7.7836
4.64 7.9435 7.7748 7.7779
4.66 7.8955 7.7840 7.7713
4.68 7.8417 7.7933 7.7629
4.70 7.7956 7.8024 7.7524
4.72 7.7646 7.8108 7.7404
4.74 7.7484 7.8175 7.7281
4.76 7.7404 7.8208 7.7170
4.78 7.7335 7.8191 7.7083
4.80 7.7256 7.8111 7.7024
4.82 7.7210 7.7966 7.6991
4.84 7.7274 7.7768 7.6973
4.86 7.7497 7.7538 7.6962
4.88 7.7852 7.7302 7.6956
4.90 7.8228 7.7082 7.6963
4.92 7.8471 7.6893 7.7000
4.94 7.8449 7.6746 7.7082
4.96 7.8096 7.6647 7.7219
4.98 7.7425 7.6601 7.7409
5.00 7.6504 7.6614 7.7636
5.02 7.5430 7.6688 7.7876
5.04 7.4309 7.6820 7.8104
5.06 7.3253 7.7002 7.8303
5.08 7.2385 7.7221 7.8465
5.10 7.1820 7.7463 7.8596
5.12 7.1634 7.7719 7.8712
5.14 7.1836 7.7988 7.8835
5.16 7.2351 7.8275 7.8987
5.18 7.3042 7.8591 7.9190
5.20 7.3755 7.8944 7.9459
5.22 7.4379 7.9341 7.9805
5.24 7.4877 7.9777 8.0231
5.26 7.5287 8.0245 8.0732
5.28 7.5683 8.0735 8.1295
5.30 7.6130 8.1235 8.1892
5.32 7.6653 8.1734 8.2485
5.34 7.7237 8.2217 8.3033
5.36 7.7845 8.2670 8.3496
5.38 7.8457 8.3079 8.3849
5.40 7.9085 8.3435 8.4083
5.42 7.9772 8.3731 8.4203
```

Each is summed from zero, a row standing for 0.01 eV on either side, and the table gives the photon energy by which the area reaches each value. Areas are used since the mesh leaves spikes in the curve itself.

| Area under ε₂ from zero (eV) | Reached at rest by (eV) | At 300 K, pattern 1 (eV) | At 300 K, pattern 2 (eV) | Shift (meV) |
| --- | --- | --- | --- | --- |
| 0.01 | 1.380 | 1.299 | 1.272 | −94 ± 13 |
| 0.03 | 1.427 | 1.368 | 1.335 | −76 ± 17 |
| 0.1 | 1.514 | 1.502 | 1.470 | −28 ± 16 |
| 0.3 | 1.828 | 1.722 | 1.702 | −116 ± 10 |
| 1 | 2.021 | 1.935 | 1.908 | −99 ± 14 |
| 3 | 2.376 | 2.272 | 2.240 | −120 ± 16 |

The area in each window, in eV, shows how the motion changes the absorption there.

| Window (eV) | At rest | At 300 K |
| --- | --- | --- |
| 1.0 to 1.5 | 0.0880 | 0.1072 ± 0.0083 |
| 1.5 to 2.0 | 0.8024 | 1.2863 ± 0.0754 |
| 2.0 to 2.5 | 3.0337 | 3.4285 ± 0.0086 |
| 2.5 to 3.0 | 4.3206 | 4.2892 ± 0.0374 |
| 3.0 to 3.5 | 4.0793 | 3.9915 ± 0.0169 |
| 3.5 to 4.0 | 3.8107 | 3.9387 ± 0.0094 |
| 4.0 to 4.5 | 3.9709 | 4.0091 ± 0.0051 |
| 4.5 to 5.0 | 3.9000 | 3.8759 ± 0.0022 |

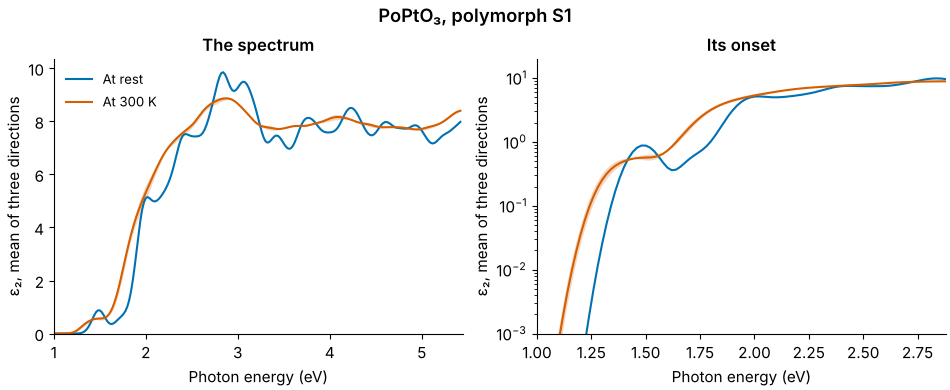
The imaginary part of the permittivity in a supercell of 120 atoms, at rest and displaced as at 300 K, on a linear and a logarithmic scale. The shading spans the two pairs of arrangements. Both curves have the same Gaussian smearing of 0.1 eV.

### Limits

The mesh's least gap at rest is 1.45 eV, against 1.32 eV at the wave vectors where the gap's shift is followed. A mesh this coarse can leave false peaks in either curve, and no finer one was tried.

The smallest areas can follow the smearing's tail and each arrangement's outermost levels, whose least gaps on the mesh are 1.34, 1.31, 1.32 and 1.35 eV. Those depend on the supercell's size, so these shifts aren't the gap's.

Electrons and holes don't interact, the gap is that of r²SCAN+rVV10, and spin–orbit coupling, thermal expansion and polar waves longer than the supercell are left out.

The bars are half the difference between two pairs of arrangements, and at least one in the last digit. They cover sampling alone, and two pairs can agree by chance.

The displacements are those of PET-MAD's harmonic phonons, and DFT's restoring work on them is 1.10 times the harmonic one.

### Wall time and hardware

VASP, r²SCAN+rVV10, self-consistent density and optical spectrum of a supercell of 120 atoms: a median of 151 min of wall time each (113 to 197 over 5 runs, to the nearest minute), on 60 virtual x86-64 CPUs of shared hosts, with one rank on each or on every other one
